# Powder patterns and thermal motion: MgAlAt5, polymorph S5

DFT here is VASP in r²SCAN+rVV10.

The nominal charges in MgAlAt5 are Mg +2, Al +3 and At -1.

The potential here is PET-MAD (pet-mad-s v1.6.0), an open one that learned r²SCAN and covers these elements. It has no spin–orbit coupling, and no bar covers that. At is given a mass of 209.99, and the heat and damage of radioactive decay are left out.

A powder pattern is how a laboratory would recognise the phase. The lines' places follow from the cell by Bragg's law, λ = 2d sin θ, and their strengths from the structure factor F = Σ f·exp(−2π² g·U·g)·exp(2πi g·r), summed over the atoms. Here g is the reciprocal vector of length 1/d, r an atom's place, U its tensor of mean square displacements, and f its scattering strength. For X-rays f starts at the atomic number and falls with sin θ/λ, and for neutrons it's a fixed length, which doesn't grow with the atomic number. Both come from standard tables for neutral, natural atoms. The wavelength is set to λ = 1.5406 Å (copper Kα₁) throughout.

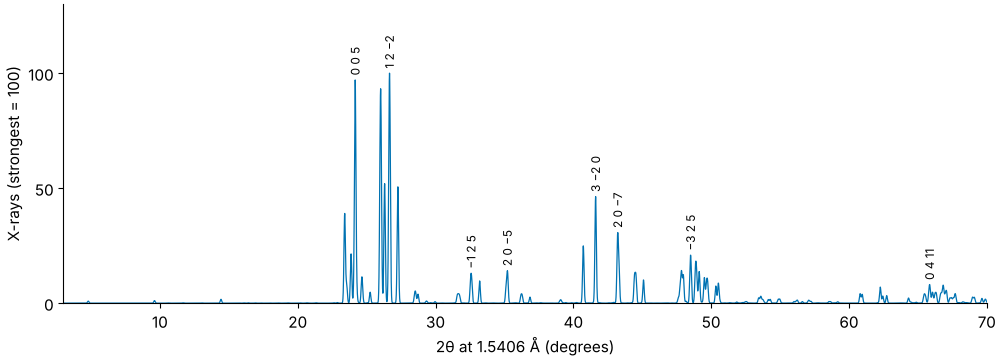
The calculated powder pattern of S5, for X-rays. Lines are given a full width of 0.12°, and some strong peaks are labelled, in the conventional cell of S5, by the reflection that adds the most at their top.

## Polymorph S5

DFT's static cell, in P1, has a = 7.386, b = 8.731 and c = 18.065 Å, with α = 83.0°, β = 85.9° and γ = 90.0°. The thermal strain comes from PET-MAD's phonons in twelve strained cells. To first order it is the elastic compliance times Σ E·γ/V, where E is a mode's energy with its zero-point part, γ its Grüneisen tensor and V the volume. At 300 K that gives 1.03%, 1.42% and 2.78% along a, b and c. The cell then has a = 7.462, b = 8.856 and c = 18.567 Å, with α = 83.0°, β = 86.7° and γ = 90.0°, which is 5.4% larger in volume. The fractional coordinates are left as DFT's.

### Thermal motion

An atom of mass m has U = Σ E·e·e*/(m·ω²), averaged over the mesh's wave vectors and summed over the branches, where E is a mode's energy with its zero-point part and e the atom's part of its eigenvector. These come from PET-MAD's harmonic phonons, on a mesh of 12×10×4. A finite mesh misses a little of the longest waves' motion. At 300 K the distinct sites have the following, in Å², with B = 8π²U for the mean.

| Element and Wyckoff letter | x | y | z | Least U | Middle | Greatest | Mean U | B |
| --- | --- | --- | --- | --- | --- | --- | --- | --- |
| Mg a | 0.9976 | 0.4637 | 0.9999 | 0.0286 | 0.0306 | 0.0445 | 0.0346 | 2.73 |
| Mg a | 0.9979 | 0.9633 | 0.9999 | 0.0286 | 0.0304 | 0.0461 | 0.0350 | 2.77 |
| Mg a | 0.4990 | 0.7127 | 0.0009 | 0.0288 | 0.0304 | 0.0452 | 0.0348 | 2.75 |
| Mg a | 0.4961 | 0.2142 | 0.9992 | 0.0288 | 0.0303 | 0.0451 | 0.0348 | 2.75 |
| Al a | 0.2606 | 0.3824 | 0.3643 | 0.0275 | 0.0328 | 0.0359 | 0.0321 | 2.53 |
| Al a | 0.7398 | 0.5444 | 0.6370 | 0.0274 | 0.0336 | 0.0356 | 0.0322 | 2.54 |
| Al a | 0.7607 | 0.1147 | 0.3638 | 0.0275 | 0.0328 | 0.0361 | 0.0321 | 2.54 |
| Al a | 0.2412 | 0.8128 | 0.6367 | 0.0280 | 0.0331 | 0.0358 | 0.0323 | 2.55 |
| At a | 0.2472 | 0.3266 | 0.5064 | 0.0353 | 0.0371 | 0.0399 | 0.0374 | 2.96 |
| At a | 0.1271 | 0.6356 | 0.2990 | 0.0296 | 0.0513 | 0.0568 | 0.0459 | 3.62 |
| At a | 0.6805 | 0.4898 | 0.9035 | 0.0243 | 0.0259 | 0.0301 | 0.0268 | 2.11 |
| At a | 0.1810 | 0.7366 | 0.9042 | 0.0244 | 0.0257 | 0.0311 | 0.0271 | 2.14 |
| At a | 0.8718 | 0.2906 | 0.7022 | 0.0296 | 0.0504 | 0.0561 | 0.0454 | 3.59 |
| At a | 0.8154 | 0.1901 | 0.0954 | 0.0244 | 0.0255 | 0.0309 | 0.0269 | 2.13 |
| At a | 0.7525 | 0.5997 | 0.4948 | 0.0352 | 0.0374 | 0.0406 | 0.0377 | 2.98 |
| At a | 0.1142 | 0.1415 | 0.3000 | 0.0270 | 0.0330 | 0.0558 | 0.0386 | 3.05 |
| At a | 0.3740 | 0.0329 | 0.7019 | 0.0308 | 0.0503 | 0.0550 | 0.0454 | 3.58 |
| At a | 0.3149 | 0.4378 | 0.0966 | 0.0243 | 0.0258 | 0.0302 | 0.0268 | 2.11 |
| At a | 0.7483 | 0.0967 | 0.5059 | 0.0357 | 0.0381 | 0.0391 | 0.0376 | 2.97 |
| At a | 0.6144 | 0.3893 | 0.3010 | 0.0271 | 0.0324 | 0.0562 | 0.0386 | 3.05 |
| At a | 0.1810 | 0.2381 | 0.9018 | 0.0250 | 0.0261 | 0.0323 | 0.0278 | 2.19 |
| At a | 0.6807 | 0.9869 | 0.9032 | 0.0249 | 0.0259 | 0.0330 | 0.0279 | 2.21 |
| At a | 0.3862 | 0.5387 | 0.7007 | 0.0271 | 0.0323 | 0.0562 | 0.0385 | 3.04 |
| At a | 0.3140 | 0.9394 | 0.0972 | 0.0248 | 0.0256 | 0.0325 | 0.0277 | 2.18 |
| At a | 0.2528 | 0.8291 | 0.4947 | 0.0357 | 0.0380 | 0.0392 | 0.0377 | 2.97 |
| At a | 0.6270 | 0.8966 | 0.2974 | 0.0303 | 0.0510 | 0.0559 | 0.0457 | 3.61 |
| At a | 0.8879 | 0.7854 | 0.7008 | 0.0272 | 0.0330 | 0.0571 | 0.0391 | 3.09 |
| At a | 0.8145 | 0.6891 | 0.0980 | 0.0249 | 0.0258 | 0.0321 | 0.0276 | 2.18 |

| T (K) | Mean U of Mg | Mean U of Al | Mean U of At |
| --- | --- | --- | --- |
| 0 | 0.0057 | 0.0037 | 0.0022 |
| 100 | 0.0130 | 0.0118 | 0.0119 |
| 200 | 0.0236 | 0.0218 | 0.0236 |
| 300 | 0.0348 | 0.0322 | 0.0353 |
| 400 | 0.0461 | 0.0426 | 0.0470 |
| 600 | 0.0688 | 0.0636 | 0.0705 |
| 900 | 0.1029 | 0.0952 | 0.1057 |

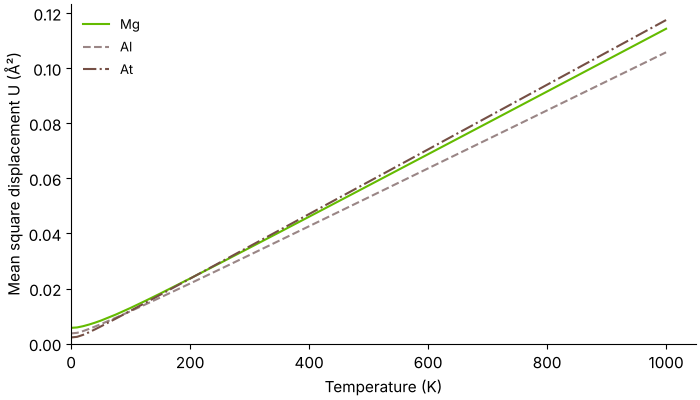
The harmonic mean square displacement along one direction in S5, averaged over directions and over each element's atoms. What remains at 0 K is zero-point motion.

### The strongest X-ray line, worked through

For 0 0 5, d = 3.6795 Å, so 2θ = 24.17° and sin θ/λ = 0.1359 per Å. Each element's sum is over its atoms in the calculated cell of 28, and holds their phases and thermal factors.

| Element | f (electrons) | Sum, real part | Imaginary part |
| --- | --- | --- | --- |
| Mg | 9.74 | 3.745 | −0.001 |
| Al | 10.36 | 1.573 | 0.024 |
| At | 77.16 | −18.799 | −0.140 |

Adding f times each sum gives |F| = 1397.9 electrons. The line's strength is |F|² times the number of equivalent reflections, 2, times the Lorentz and polarisation factor (1 + cos²2θ)/(sin²θ·cos θ) = 42.8.

### Lines

From 2θ = 3.1° to 70°, 103 distinct reflections reach 1% of the strongest for X-rays. Reflections that overlap are listed apart.

| h k l | d (Å) | 2θ (°) | Equivalents | X-ray F (electrons) | X-ray strength (strongest = 100) |
| --- | --- | --- | --- | --- | --- |
| 0 0 2 | 9.1986 | 9.61 | 2 | 59.2 | 1.2 |
| 0 0 3 | 6.1324 | 14.43 | 2 | 109.4 | 1.8 |
| 1 2 1 | 3.7988 | 23.40 | 2 | 602.1 | 19.9 |
| 1 −2 0 | 3.7962 | 23.41 | 2 | 628.6 | 21.6 |
| −1 2 1 | 3.7754 | 23.55 | 2 | 279.8 | 4.2 |
| 1 2 0 | 3.7740 | 23.55 | 2 | 282.3 | 4.3 |
| 2 0 0 | 3.7247 | 23.87 | 2 | 657.8 | 22.7 |
| 2 0 1 | 3.6922 | 24.08 | 2 | 275.9 | 3.9 |
| 0 0 5 | 3.6795 | 24.17 | 2 | 1397.9 | 100.0 |
| 1 2 2 | 3.6688 | 24.24 | 2 | 284.8 | 4.1 |
| 1 −2 1 | 3.6630 | 24.28 | 2 | 293.7 | 4.4 |
| 2 0 −1 | 3.6104 | 24.64 | 2 | 311.9 | 4.8 |
| −1 2 2 | 3.6076 | 24.66 | 2 | 301.6 | 4.5 |
| 1 2 −1 | 3.6031 | 24.69 | 2 | 283.4 | 3.9 |
| 2 0 2 | 3.5237 | 25.25 | 2 | 327.0 | 5.0 |
| 1 2 3 | 3.4259 | 25.99 | 2 | 1164.2 | 59.5 |
| 1 −2 2 | 3.4183 | 26.05 | 2 | 1145.4 | 57.4 |
| 2 0 −2 | 3.3853 | 26.31 | 2 | 1133.1 | 55.0 |
| −1 2 3 | 3.3441 | 26.63 | 2 | 1194.8 | 59.5 |
| 1 2 −2 | 3.3378 | 26.69 | 2 | 1210.4 | 60.9 |
| 2 0 3 | 3.2680 | 27.27 | 2 | 1162.6 | 53.6 |
| 1 2 4 | 3.1309 | 28.49 | 2 | 309.6 | 3.5 |
| 1 −2 3 | 3.1229 | 28.56 | 2 | 327.0 | 3.8 |
| 2 0 −3 | 3.1052 | 28.73 | 2 | 341.3 | 4.1 |
| 1 2 5 | 2.8314 | 31.57 | 2 | 323.9 | 3.0 |
| 1 −2 4 | 2.8238 | 31.66 | 2 | 320.6 | 3.0 |
| 2 0 −4 | 2.8164 | 31.75 | 2 | 319.7 | 2.9 |
| −1 2 5 | 2.7491 | 32.54 | 2 | 596.2 | 9.7 |
| 1 2 −4 | 2.7426 | 32.62 | 2 | 572.5 | 8.9 |
| 2 0 5 | 2.6963 | 33.20 | 2 | 625.9 | 10.2 |
| 1 2 6 | 2.5534 | 35.12 | 2 | 529.3 | 6.4 |
| 1 −2 5 | 2.5467 | 35.21 | 2 | 552.2 | 7.0 |
| 2 0 −5 | 2.5454 | 35.23 | 2 | 567.2 | 7.4 |
| −1 2 6 | 2.4797 | 36.20 | 2 | 384.0 | 3.2 |
| 1 2 −5 | 2.4738 | 36.28 | 2 | 383.7 | 3.2 |
| 2 0 6 | 2.4371 | 36.85 | 2 | 365.0 | 2.8 |
| 0 4 1 | 2.2140 | 40.72 | 2 | 1260.3 | 26.4 |
| 3 2 1 | 2.1688 | 41.61 | 2 | 1249.3 | 24.7 |
| 3 −2 0 | 2.1681 | 41.62 | 2 | 1253.1 | 24.8 |
| 1 2 8 | 2.0926 | 43.20 | 2 | 1036.3 | 15.6 |
| 2 0 −7 | 2.0915 | 43.22 | 2 | 1008.3 | 14.8 |
| 1 −2 7 | 2.0876 | 43.31 | 2 | 1021.5 | 15.1 |
| −1 2 8 | 2.0370 | 44.44 | 2 | 922.4 | 11.6 |
| 1 2 −7 | 2.0326 | 44.54 | 2 | 934.0 | 11.8 |
| 2 0 8 | 2.0091 | 45.09 | 2 | 900.1 | 10.7 |
| 2 0 −8 | 1.9083 | 47.61 | 2 | 323.4 | 1.2 |
| 1 2 9 | 1.9079 | 47.63 | 2 | 303.1 | 1.1 |
| 1 −2 8 | 1.9036 | 47.74 | 2 | 315.4 | 1.2 |
| 2 4 1 | 1.9033 | 47.75 | 2 | 510.9 | 3.0 |
| −2 4 1 | 1.9030 | 47.76 | 2 | 475.1 | 2.6 |
| 0 4 6 | 1.8995 | 47.85 | 2 | 1044.4 | 12.6 |
| 0 4 −4 | 1.8946 | 47.98 | 2 | 1043.1 | 12.5 |
| −3 2 5 | 1.8763 | 48.48 | 2 | 1035.6 | 12.0 |
| 3 2 −4 | 1.8743 | 48.53 | 2 | 1031.5 | 11.9 |
| 4 0 1 | 1.8636 | 48.83 | 2 | 436.6 | 2.1 |
| 3 2 6 | 1.8625 | 48.86 | 2 | 1039.6 | 11.9 |
| 3 −2 5 | 1.8597 | 48.94 | 2 | 1042.4 | 11.9 |
| −2 4 3 | 1.8537 | 49.11 | 2 | 869.2 | 8.2 |
| 2 4 −1 | 1.8521 | 49.15 | 2 | 836.2 | 7.6 |
| 0 0 10 | 1.8397 | 49.51 | 2 | 1034.5 | 11.4 |
| 2 4 4 | 1.8344 | 49.66 | 2 | 861.0 | 7.9 |
| 2 −4 2 | 1.8315 | 49.74 | 2 | 889.6 | 8.4 |
| 4 0 3 | 1.8112 | 50.34 | 2 | 874.6 | 7.9 |
| 4 0 −2 | 1.8052 | 50.52 | 2 | 920.4 | 8.6 |
| 2 4 6 | 1.7130 | 53.45 | 2 | 501.6 | 2.3 |
| 2 −4 4 | 1.7092 | 53.58 | 2 | 469.8 | 2.0 |
| −1 2 10 | 1.7075 | 53.63 | 2 | 428.3 | 1.6 |
| 1 2 −9 | 1.7042 | 53.74 | 2 | 410.5 | 1.5 |
| 4 0 −4 | 1.6926 | 54.14 | 2 | 429.9 | 1.6 |
| 2 0 10 | 1.6885 | 54.28 | 2 | 439.6 | 1.7 |
| −2 4 6 | 1.6721 | 54.86 | 2 | 421.3 | 1.5 |
| 2 4 −4 | 1.6689 | 54.98 | 2 | 454.1 | 1.7 |
| 4 0 6 | 1.6340 | 56.25 | 2 | 402.6 | 1.3 |
| −2 4 8 | 1.5220 | 60.81 | 2 | 803.5 | 4.3 |
| 2 4 −6 | 1.5187 | 60.96 | 2 | 775.7 | 4.0 |
| 4 0 8 | 1.4898 | 62.27 | 2 | 814.2 | 4.2 |
| 2 4 9 | 1.4898 | 62.27 | 2 | 694.2 | 3.1 |
| 2 −4 7 | 1.4859 | 62.45 | 2 | 716.0 | 3.2 |
| 4 0 −7 | 1.4799 | 62.73 | 2 | 739.0 | 3.4 |
| 1 6 4 | 1.4244 | 65.47 | 2 | 705.7 | 2.8 |
| 1 −6 1 | 1.4228 | 65.56 | 2 | 674.3 | 2.6 |
| −1 6 4 | 1.4183 | 65.79 | 2 | 701.4 | 2.8 |
| 0 4 11 | 1.4170 | 65.86 | 2 | 820.3 | 3.8 |
| 1 6 −1 | 1.4169 | 65.87 | 2 | 728.5 | 3.0 |
| 0 4 −9 | 1.4129 | 66.07 | 2 | 815.9 | 3.7 |
| −3 2 10 | 1.4098 | 66.24 | 2 | 822.8 | 3.8 |
| 3 2 −9 | 1.4080 | 66.33 | 2 | 818.0 | 3.7 |
| 4 4 4 | 1.4026 | 66.63 | 2 | 704.2 | 2.7 |
| 4 −4 2 | 1.4011 | 66.70 | 2 | 688.9 | 2.6 |
| −4 4 3 | 1.3994 | 66.80 | 2 | 723.3 | 2.9 |
| 4 4 −1 | 1.3988 | 66.83 | 2 | 736.2 | 3.0 |
| 3 2 11 | 1.3980 | 66.87 | 2 | 807.2 | 3.6 |
| 3 −2 10 | 1.3958 | 66.99 | 2 | 807.7 | 3.5 |
| −5 2 2 | 1.3943 | 67.07 | 2 | 673.5 | 2.5 |
| 5 2 −1 | 1.3941 | 67.08 | 2 | 659.3 | 2.4 |
| 2 0 −12 | 1.3898 | 67.32 | 2 | 634.6 | 2.2 |
| 1 2 13 | 1.3877 | 67.43 | 2 | 655.8 | 2.3 |
| 1 −2 12 | 1.3853 | 67.57 | 2 | 646.4 | 2.2 |
| 5 2 4 | 1.3832 | 67.69 | 2 | 665.1 | 2.4 |
| 5 −2 3 | 1.3824 | 67.73 | 2 | 677.5 | 2.4 |
| −1 2 13 | 1.3605 | 68.97 | 2 | 629.9 | 2.0 |
| 1 2 −12 | 1.3582 | 69.10 | 2 | 637.2 | 2.1 |
| 2 0 13 | 1.3489 | 69.65 | 2 | 621.4 | 1.9 |

## Limits

As a test, six supercells were drawn from the harmonic phonons' own distribution of displacements, with zero-point motion. This is the rms force that the harmonic constants miss in them, as a share of the whole, at the first of 100, 300 and 600 K where it passes 40%. A large share need not shift an element's mean frequency much.

| T (K) | All atoms of S5 | Mg | Al | At |
| --- | --- | --- | --- | --- |
| 300 | 37% | 50% | 29% | 37% |
| 600 | 51% | 63% | 44% | 51% |

Texture, absorption, anomalous scattering and diffuse scattering are left out. In S5 51% of the rms force at 600 K isn't harmonic, so its values at that temperature and above are rough. For Mg in S5 50% of the rms force isn't harmonic at 300 K, so that element's motion is rough from there. No separate long-range electric term is added to the phonons, so the splitting of longitudinal from transverse optical modes is missing at Γ and rough near it. No neutron scattering length is tabulated for At in pymatgen, so there is no neutron pattern.




Further known sources of error: the form of the fit or interpolation.